# Bound pairs of defects: Ca9Ge4Kr5O27, polymorph S36

The nominal charges in Ca9Ge4Kr5O27 are Ca +2, Ge +4, Kr +4 and O -2.

Defects of opposite charge attract, and two antisites that undo each other can sit side by side. So the cheapest neutral exchanges or pairs of vacancies were put in one cell and relaxed, the first on its chosen site and the second on the nearest site of its kind. A vacancy near its own interstitial wasn't tried. Such a pair may heal, but where it doesn't it can be much cheaper than the two apart. Such a cell is neutral, but its dipole still meets its images. That is taken away as for two point charges, of the size that the two have when apart, in the static permittivity, and half of it joins the error bar, taken at their nominal charges if those are larger.

The supercell of 90 atoms, the settings of VASP's r²SCAN+rVV10, the formation energy and the crystal's chemical potentials are those of the native point defects. There the perfect cell's energy was −826.3037 eV, and the band edges gave E_v = 0.539 eV and a gap of 0.56 eV.

The charge corrections rest on a permittivity of 26 that was only roughly fitted to the supercells' potentials, whose error adds 0.047 q² eV to each error bar in quadrature.

The nominal charges, +2 for Ca, +4 for Ge, +4 for Kr and −2 for O, balance the formula and choose the charges and dopants that are tried. They needn't be the ions' real ones. Here they aren't: there is free, neutral Kr, with no neighbour within 3.4 Å. So a count of extra electrons or holes, or the name of donor or acceptor, is only formal, and a defect's natural charge may be missing.

## The Ca-on-Ge antisite with the Ge-on-Ca antisite

The two sites are 2.99 Å apart in the perfect crystal. VASP printed this energy after each step of the relaxation, in eV, and then these last iterations.

```
   1 F= -.81269669E+03 E0= -.81269634E+03  d E =-.688874E-03  mag=    16.0000
   1 F= -.81770474E+03 E0= -.81770474E+03  d E =-.817705E+03  mag=    16.0000
   2 F= -.81979340E+03 E0= -.81978783E+03  d E =-.819793E+03  mag=    15.2699
   3 F= -.82055373E+03 E0= -.82055373E+03  d E =-.820554E+03  mag=    16.0000
   4 F= -.82058457E+03 E0= -.82058457E+03  d E =-.820585E+03  mag=    16.0000
   5 F= -.82000067E+03 E0= -.82000067E+03  d E =-.820001E+03  mag=    16.0000
   6 F= -.82137782E+03 E0= -.82137782E+03  d E =-.821378E+03  mag=    16.0000
   7 F= -.82185773E+03 E0= -.82185773E+03  d E =-.821858E+03  mag=    16.0000
   8 F= -.82201316E+03 E0= -.82201316E+03  d E =-.822013E+03  mag=    16.0000
   9 F= -.82203699E+03 E0= -.82203699E+03  d E =-.822037E+03  mag=    16.0000
  10 F= -.82210234E+03 E0= -.82210234E+03  d E =-.822102E+03  mag=    16.0000
  11 F= -.82219501E+03 E0= -.82219501E+03  d E =-.822195E+03  mag=    16.0000
  12 F= -.82236770E+03 E0= -.82236770E+03  d E =-.822368E+03  mag=    16.0000
  13 F= -.82224663E+03 E0= -.82224663E+03  d E =-.822247E+03  mag=    16.0000
  14 F= -.82279783E+03 E0= -.82279783E+03  d E =-.822798E+03  mag=    16.0000
  15 F= -.82268044E+03 E0= -.82268044E+03  d E =-.822680E+03  mag=    16.0000
  16 F= -.82291666E+03 E0= -.82291666E+03  d E =-.822917E+03  mag=    16.0000
  17 F= -.82293712E+03 E0= -.82293712E+03  d E =-.822937E+03  mag=    16.0000
  18 F= -.82296398E+03 E0= -.82296398E+03  d E =-.822964E+03  mag=    16.0000
  19 F= -.82297295E+03 E0= -.82297295E+03  d E =-.822973E+03  mag=    16.0000
  20 F= -.82299912E+03 E0= -.82299912E+03  d E =-.822999E+03  mag=    16.0000
  21 F= -.82299932E+03 E0= -.82299932E+03  d E =-.822999E+03  mag=    16.0000
  22 F= -.82301604E+03 E0= -.82301604E+03  d E =-.823016E+03  mag=    16.0000
  23 F= -.82301170E+03 E0= -.82301170E+03  d E =-.823012E+03  mag=    16.0000
  24 F= -.82302544E+03 E0= -.82302544E+03  d E =-.823025E+03  mag=    16.0000
  25 F= -.82301779E+03 E0= -.82301779E+03  d E =-.823018E+03  mag=    16.0000
  26 F= -.82304250E+03 E0= -.82304250E+03  d E =-.823042E+03  mag=    16.0000
  27 F= -.82301949E+03 E0= -.82301949E+03  d E =-.823019E+03  mag=    16.0000
  28 F= -.82305249E+03 E0= -.82305249E+03  d E =-.823052E+03  mag=    16.0000
  29 F= -.82304520E+03 E0= -.82304520E+03  d E =-.823045E+03  mag=    16.0000
  30 F= -.82305861E+03 E0= -.82305861E+03  d E =-.823059E+03  mag=    16.0000
  31 F= -.82299295E+03 E0= -.82299295E+03  d E =-.822993E+03  mag=    16.0000
  32 F= -.82306119E+03 E0= -.82306119E+03  d E =-.823061E+03  mag=    16.0000
  33 F= -.82305327E+03 E0= -.82305327E+03  d E =-.823053E+03  mag=    16.0000
  34 F= -.82306256E+03 E0= -.82306256E+03  d E =-.823063E+03  mag=    16.0000
  35 F= -.82303533E+03 E0= -.82303533E+03  d E =-.823035E+03  mag=    16.0000
  36 F= -.82306957E+03 E0= -.82306957E+03  d E =-.823070E+03  mag=    16.0000
  37 F= -.82305919E+03 E0= -.82305919E+03  d E =-.823059E+03  mag=    16.0000
  38 F= -.82307284E+03 E0= -.82307284E+03  d E =-.823073E+03  mag=    16.0000
  39 F= -.82301039E+03 E0= -.82301039E+03  d E =-.823010E+03  mag=    16.0000
  40 F= -.82307362E+03 E0= -.82307362E+03  d E =-.823074E+03  mag=    16.0000
  41 F= -.82305927E+03 E0= -.82305927E+03  d E =-.823059E+03  mag=    16.0000
  42 F= -.82307195E+03 E0= -.82307195E+03  d E =-.823072E+03  mag=    16.0000
  43 F= -.82289293E+03 E0= -.82289293E+03  d E =-.822893E+03  mag=    16.0000
   1 F= -.82307322E+03 E0= -.82307322E+03  d E =-.759850E-12  mag=    16.0000

       N       E                     dE             d eps       ncg     rms          rms(c)
DAV:   1    -0.823073197299E+03   -0.82307E+03   -0.67615E-04   760   0.542E-02    0.647E-02
DAV:   2    -0.823073222325E+03   -0.25027E-04   -0.17776E-04   752   0.246E-02    0.721E-02
DAV:   3    -0.823073224886E+03   -0.25606E-05   -0.83372E-05   704   0.160E-02
   1 F= -.82307322E+03 E0= -.82307322E+03  d E =-.759850E-12  mag=    16.0000

  free  energy   TOTEN  =      -823.07322489 eV
  energy  without entropy=     -823.07322489  energy(sigma->0) =     -823.07322489
```

With the other k-point the same atoms gave this.

```
   1 F= -.82304158E+03 E0= -.82304158E+03  d E =-.555536E-54  mag=    16.0000
```

Among the native defects, the two relaxed states gave these values.

| State | E_defect − E_perfect (eV) | Far atoms' constant (V) | E_corr (eV) | E_f against the pure elements, at E_F = 0 (eV) |
|---|---|---|---|---|
| Ca-on-Ge antisite at −2 | 11.329 | −0.106 | 0.026 | 3.24 |
| Ge-on-Ca antisite at +2 | −6.252 | −0.097 | 0.432 | 2.29 |

The pair's cell lies −823.0732 − (−826.3037) = 3.230 eV from the perfect one, and its largest force ended at 0.094 eV/Å. The relaxation and the second sampling of k took 248 min of wall time on 16 CPU cores. Far apart the two are cheapest at charges −2 and +2, where they cost (11.329) + (0.026) + (−6.252) + (0.432) = 5.536 eV, counting each one's difference and its correction. Two such point charges attract by 0.779 eV among their images and by 0.739 eV alone, so +0.040 eV is added to the pair's cell. Their binding energy is 5.536 − (3.271) = 2.26 ± 1.01 eV, where a positive value means that they attract. The error bar covers the k-points, the corrections and the three relaxations, and leaves out strain between images and the functional. An exchange adds and removes nothing, so the pair costs 3.27 eV under any conditions.

At the undoped crystal's Fermi level at 600 K a lone defect can take another charge. In their lowest charges there, the two cost 5.44 eV when fixed by the rival phases, so against those the neutral pair is bound by 2.17 eV. A charged pair wasn't tried, and could bind more.

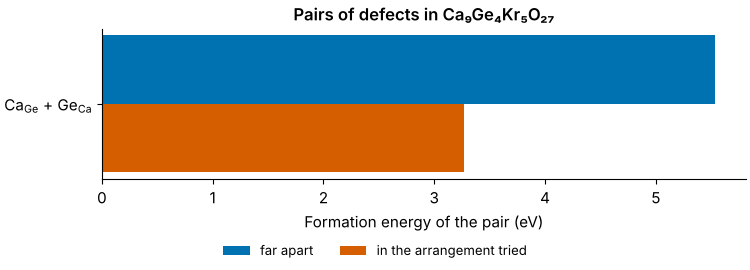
Each neutral pair's formation energy with its two defects far apart, and with the second on the nearest site of its kind to the first one's chosen site, which needn't be the closest pair in the crystal. The difference is their binding energy. A subscript is the site.

One arrangement of each pair was tried: the first defect on its chosen site, and the second on the nearest to that, which needn't be its own best. Another may bind more strongly.
